# Isotope shifts of the vibrations: CaSm5Po4P3, polymorph S192

The nominal charges in CaSm5Po4P3 are Ca +2, Sm +3, Po -2 and P -3.

The modes are from r²SCAN+rVV10, in our DFT code. The log of the vibrations tells of the 4f electrons.

Changing an isotope changes the masses and leaves the force constants alone, so the shifts show which atoms each line belongs to. The dynamical matrix was built again from the force constants that were calculated for the vibrations at Γ, with each of the elements below in turn given another mass, and modes were paired by the overlap of their eigenvectors. A star marks a pair whose squared overlap is under 0.7, where the new mass mixes neighbouring modes and the shift means little. The masses are physical constants.

| Element | Usual mass (amu) | Substituted mass (amu) |
| --- | --- | --- |
| Ca | 40.078 | 43.955 |

| cm⁻¹ | Symmetry | Ca's share (%), and shift with ⁴⁴Ca (cm⁻¹) |
| --- | --- | --- |
| 30.4 | A | 0, -0.01 |
| 42.2 | A | 0, -0.01 |
| 45.6 | A | 0, -0.01 |
| 48.6 | A | 1, -0.02 |
| 51.0 | A | 1, -0.02 |
| 52.3 | A | 2, -0.04 |
| 55.8 | A | 1, -0.02 |
| 57.3 | A | 1, -0.02 |
| 58.3 | A | 0, -0.01 |
| 60.1 | A | 2, -0.05 |
| 61.5 | A | 0, -0.01 |
| 62.4 | A | 1, -0.03 |
| 64.7 | A | 0, -0.01 |
| 67.4 | A | 0, -0.01 |
| 68.3 | A | 0, -0.01 |
| 70.6 | A | 1, -0.05 |
| 73.4 | A | 0, -0.01 |
| 75.0 | A | 1, -0.02 |
| 75.8 | A | 1, -0.02 |
| 76.8 | A | 2, -0.08 |
| 78.2 | A | 0, -0.01 |
| 80.6 | A | 2, -0.07 |
| 83.9 | A | 4, -0.19 |
| 85.8 | A | 1, -0.02 |
| 87.1 | A | 1, -0.03 |
| 88.7 | A | 1, -0.05 |
| 90.2 | A | 2, -0.08 |
| 93.6 | A | 1, -0.04 |
| 94.1 | A | 1, -0.06 |
| 95.6 | A | 1, -0.04 |
| 99.2 | A | 1, -0.07 |
| 99.8 | A | 0, -0.02 |
| 100.3 | A | 1, -0.06 |
| 103.0 | A | 1, -0.06 |
| 104.9 | A | 1, -0.15 |
| 105.3 | A | 5, -0.21 |
| 107.7 | A | 2, -0.13 |
| 111.0 | A | 6, -0.34 |
| 112.6 | A | 3, -0.17 |
| 114.9 | A | 9, -0.51 |
| 117.8 | A | 2, -0.10 |
| 120.8 | A | 1, -0.08 |
| 123.0 | A | 4, -0.29 |
| 126.3 | A | 2, 0.00 |
| 127.1 | A | 11, -1.52* |
| 127.4 | A | 11, -0.37* |
| 129.9 | A | 8, -0.49 |
| 132.5 | A | 16, -0.88 |
| 134.1 | A | 1, -0.12 |
| 136.6 | A | 30, -1.44 |
| 140.8 | A | 6, -0.53 |
| 143.8 | A | 7, -0.53 |
| 149.2 | A | 27, -1.70 |
| 161.2 | A | 86, -6.21 |
| 171.7 | A | 59, -4.68 |
| 180.2 | A | 74, -5.99 |
| 187.5 | A | 83, -7.06 |
| 194.6 | A | 57, -5.00 |
| 196.1 | A | 2, -0.08 |
| 202.5 | A | 6, -0.44 |
| 217.0 | A | 2, -0.15 |
| 222.3 | A | 2, -0.23 |
| 224.8 | A | 6, -0.51 |
| 229.2 | A | 3, -0.28 |
| 235.9 | A | 2, -0.18 |
| 239.3 | A | 3, -0.28 |
| 245.1 | A | 4, -0.44 |
| 249.4 | A | 4, -0.44 |
| 250.6 | A | 2, -0.19 |
| 253.8 | A | 2, -0.19 |
| 258.2 | A | 2, -0.21 |
| 262.2 | A | 4, -0.38 |
| 267.6 | A | 3, -0.28 |
| 271.4 | A | 1, -0.13 |
| 287.9 | A | 0, -0.04 |

For a small change of mass, or a mode that the element dominates, and unless the mode mixes with a near one of its own symmetry, a shift is close to ω[√(1 − s(1 − m/m′)) − 1], where m and m′ are the two masses and s is the element's share of the kinetic energy. That is exact for a diatomic molecule, and for any mode to first order in the change of mass. For the mode at 187 cm⁻¹ (A) with ⁴⁴Ca that is 187.5 × [√(1 − 0.831 × 0.0882) − 1] = -7.00 cm⁻¹, against -7.06 from the whole matrix. The shifts are harmonic, and leave out the change of volume and the disorder of a mixture of isotopes.

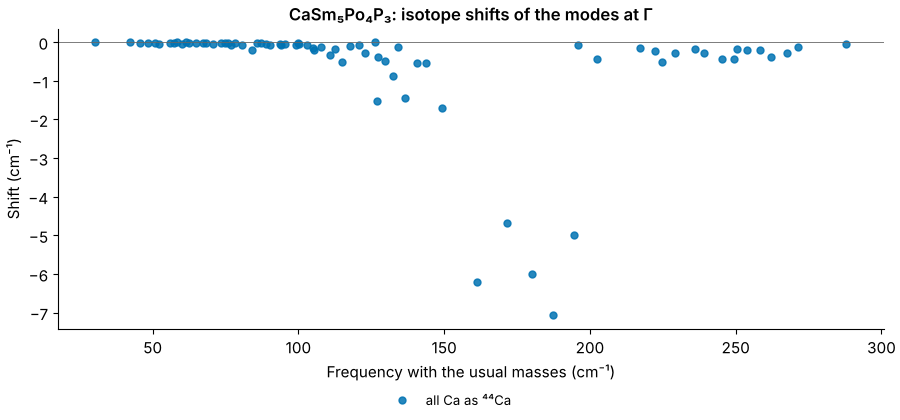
How far each real mode at Γ of polymorph S192 of CaSm5Po4P3 moves when all atoms of one element are given another isotope's mass.
